# The electronic properties of each polymorph of LiPa2Cr6CuO24

The nominal charges in LiPa2Cr6CuO24 are Li +1, Pa +5, Cr +6, Cu +1 and O -2. A search with the open learned potential PET-OMat (pet-omat-s v1.0.0), an open potential that learned PBE found its low states, of which a few were chosen to stand for the rest. The states were relaxed in DFT (VASP 6.6.1, r²SCAN+rVV10, PAW, a cutoff of 600 eV, no spin-orbit coupling and no U), keeping their symmetry. They were picked by the potential's energies, as the lowest states of the close polymorphs and of some unlike ones, with samples of the orderings, so some low states are left out. The relaxations used a coarser k-mesh than the final energies and bands. A structure is given by its space group, its conventional cell in Å and degrees, and one atom of each site, with its Wyckoff position and fractional coordinates. Wave vectors and meshes refer to the primitive cell that was calculated, which isn't always the one printed. An atom's neighbours are those within 1.2 times the distance of its nearest, with each distance scaled by the two atoms' covalent radii, and any within the sum of those radii.

The states, with their space group (at a looser tolerance than in the listed structures), their energy in meV per atom above the lowest in DFT and in the learned potential, their volume in Å³/atom, and their r²SCAN+rVV10 gap in eV:
S134 (an ordered state), P1: 0.0, +10.0, 13.19, 0.72 (1.61 in the hybrid), not fully relaxed
F1-1 (one ordering of polymorph F3), R3: +27.3, 0.0, 16.50, 1.03 (2.02 in the hybrid)
F3-1 (one ordering of polymorph F3), R3: +27.3, +0.2, 16.53, 1.03 (2.02 in the hybrid)
F3-3 (an ordering of polymorph F3), R3: +27.3, +0.4, 16.47, 1.03 (2.02 in the hybrid)
S50 (an ordered state), P1: +27.6, +6.4, 13.97, 0.85 (1.76 in the hybrid)
S18 (an ordered state of polymorph S20), P1: +28.4, +4.6, 16.41, 1.09 (2.02 in the hybrid)
F3-8 (an ordering of polymorph F3), P1: +28.8, +1.2, 16.88, 1.09 (2.06 in the hybrid)
S41 (an ordered state), P1: +30.3, +5.8, 16.21, 0.98 (1.90 in the hybrid)
F3-11 (an ordering of polymorph F3), P1: +31.3, +1.8, 16.50, 0.97 (2.00 in the hybrid), not fully relaxed
F1-SQS (a special quasirandom structure of polymorph F3), P1: +31.4, +1.1, 16.45, 0.96 (1.98 in the hybrid)
S38 (an ordered state), P1: +32.1, +5.8, 16.30, 0.93 (1.86 in the hybrid)
S32 (an ordered state of polymorph S22), P1: +32.3, +5.3, 15.86, 0.96 (1.84 in the hybrid)
S22 (an ordered state), P1: +32.6, +4.8, 16.38, 0.96 (1.90 in the hybrid)
S20 (an ordered state), P1: +34.5, +4.7, 16.43, 1.20 (2.23 in the hybrid), not fully relaxed
S30 (an ordered state), P1: +35.0, +5.3, 17.43, 1.02 (1.94 in the hybrid)
F2-3 (an ordering of polymorph F2), P1: +36.3, +7.5, 14.81, 0.94 (1.87 in the hybrid)
S101 (an ordered state), R3: +36.5, +8.7, 18.44, 1.05 (2.06 in the hybrid)
S35 (an ordered state), P1: +36.6, +5.6, 16.16, 1.16 (2.19 in the hybrid), not fully relaxed
S46 (an ordered state of polymorph S30), P1: +38.9, +6.0, 17.71, 0.95 (1.91 in the hybrid)
F2-5 (an ordering of polymorph F2), P1: +42.5, +8.2, 16.90, 1.01 (1.98 in the hybrid)
F2-1 (one ordering of polymorph F2), P1: +42.6, +3.6, 17.40, 1.02 (1.96 in the hybrid)
F2-2 (an ordering of polymorph F2), P1: +45.1, +4.4, 17.56, 1.43 (2.48 in the hybrid)
S84 (an ordered state of polymorph S92), P1: +58.3, +8.1, 21.58, 1.24 (2.29 in the hybrid)
The hybrid's share of exact exchange is 1/ε∞. For F1-1, F1-SQS, S18, S84, S101, F3-1, F3-8, F3-11, F3-3, F2-1, F2-5, F2-2, F2-3, S22, S32, S20, S38, S30, S46, S50, S41 and S35 it was taken from another low structure's ε∞. Any other ordering takes its framework's.

The polymorphs in DFT, with the static energy of the lowest state calculated for each, in meV per atom above the lowest of all and then against the competing mixture:
S134: 0.0, -101.0
F3: +27.3, -73.7
S50: +27.6, -73.4
S20: +28.4, -72.6
S41: +30.3, -70.7
S38: +32.1, -68.9
S22: +32.3, -68.7
S30: +35.0, -66.0
F2: +36.3, -64.7
S101: +36.5, -64.5
S35: +36.6, -64.4
S92: +58.3, -42.7
Of the potential's leading polymorphs, S115 has no DFT result.
In static DFT LiPa2Cr6CuO24 lies 101.0 meV/atom below PaCrO4, Cr2O3, Li2CrO4, Cu3O4 and O2, which are DFT's lowest mixture of the solids that the potential put in a mixture at any temperature. With the potential's free energies shifted by DFT, the lowest polymorph with DFT and its free energy above the products in meV per atom are S134 at -99.0 at 100 K, S134 at -99.0 at 300 K, S134 at -98.7 at 450 K, S134 at -97.5 at 600 K and S134 at -94.7 at 900 K. On that basis, at 100, 300 and 450 K LiPa2Cr6CuO24 would not split into Cr2O3, Cu3O4, Li2CrO4, O2 and PaCrO4; at 600 and 900 K it would not split into Cr2O3, CuO, Li2CrO4, O2 and PaCrO4.

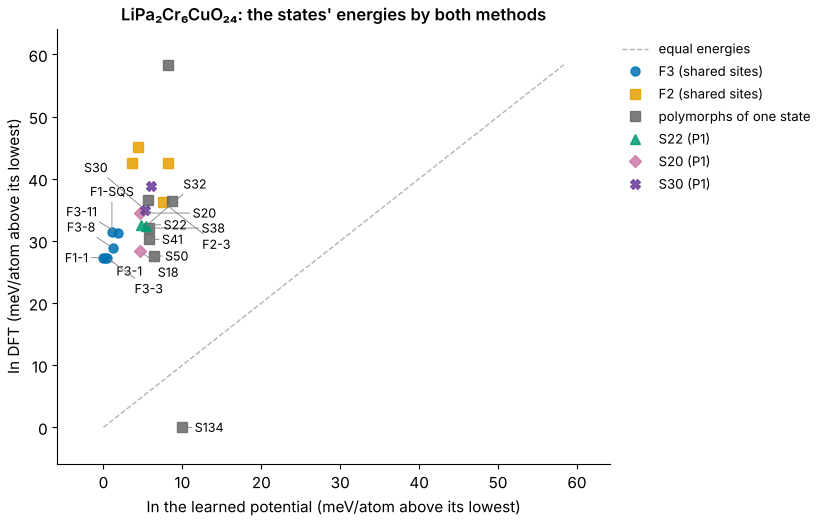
The static energies of the 23 states calculated in r²SCAN+rVV10 against the learned potential's, by polymorph. DFT puts S134 lowest, and the potential's lowest of these, F1-1, 27.3 meV/atom above it. After a common shift the two differ by 10.2 meV/atom, as a root mean square.

## Each polymorph's properties

Each polymorph has its own properties, averaged over its own orderings and no others. An ordering's share is the potential's, for all the orderings that it stands for, times the Boltzmann factor of what DFT changes in the energy of its cell. Where one ordering's DFT energy is rough, its polymorph keeps the potential's shares, and DFT moves no weight. An error of 1 meV per atom in a large cell is several kT, so DFT's shares can fall on one ordering by chance, and the average under the potential's own shares follows in brackets. The spread is that over the orderings. The polymorphs' properties are for static structures, with no thermal expansion and no shift of the gap by vibrations.

Polymorph S134, which is taken as one ordered structure:
volume: 13.19 Å³/atom
r²SCAN+rVV10 gap: 0.721 eV
r²SCAN+rVV10 direct gap: 0.804 eV
gap in the hybrid: 1.611 eV
mean inverse hole mass: 0.13 per electron mass
mean inverse electron mass: 0.26 per electron mass
framework's ε∞: 6.17

Polymorph F3 at 100 K: F3-3 72%, F3-1 28%. That is 1.7 effective orderings, and DFT moved 20% of the weight.
volume: 16.49 Å³/atom, spread 0.03 (16.51)
r²SCAN+rVV10 gap: 1.026 eV, spread 0.004 (1.029)
r²SCAN+rVV10 direct gap: 1.026 eV, spread 0.005 (1.029)
gap in the hybrid: 2.018 eV, spread 0.003 (2.020)
mean inverse hole mass: 0.05 per electron mass, spread 0.00 (0.06)
mean inverse electron mass: 0.12 per electron mass, spread 0.01 (0.13)

Polymorph F3 at 200 K: F3-3 69%, F3-1 25%, F3-8 6.1%. That is 1.9 effective orderings, and DFT moved 18% of the weight.
volume: 16.51 Å³/atom, spread 0.10 (16.56)
r²SCAN+rVV10 gap: 1.030 eV, spread 0.016 (1.035)
r²SCAN+rVV10 direct gap: 1.030 eV, spread 0.017 (1.036)
gap in the hybrid: 2.020 eV, spread 0.010 (2.024)
mean inverse hole mass: 0.06 per electron mass, spread 0.02 (0.06)
mean inverse electron mass: 0.13 per electron mass, spread 0.03 (0.14)

Polymorph F3 at 300 K: F3-3 63%, F3-1 23%, F3-8 14%. That is 2.1 effective orderings, and DFT moved 20% of the weight.
volume: 16.54 Å³/atom, spread 0.14 (16.58)
r²SCAN+rVV10 gap: 1.035 eV, spread 0.024 (1.037)
r²SCAN+rVV10 direct gap: 1.036 eV, spread 0.025 (1.038)
gap in the hybrid: 2.023 eV, spread 0.014 (2.026)
mean inverse hole mass: 0.06 per electron mass, spread 0.03 (0.07)
mean inverse electron mass: 0.14 per electron mass, spread 0.04 (0.15)

Polymorph F3 at 450 K: F3-3 56%, F3-8 22%, F3-1 20%, F3-11 2.4%. That is 2.5 effective orderings, and DFT moved 20% of the weight.
volume: 16.57 Å³/atom, spread 0.16 (16.60)
r²SCAN+rVV10 gap: 1.040 eV, spread 0.030 (1.037)
r²SCAN+rVV10 direct gap: 1.041 eV, spread 0.032 (1.038)
gap in the hybrid: 2.026 eV, spread 0.017 (2.027)
mean inverse hole mass: 0.07 per electron mass, spread 0.03 (0.07)
mean inverse electron mass: 0.15 per electron mass, spread 0.05 (0.16)

Polymorph F3 at 600 K: F3-3 50%, F3-8 27%, F3-1 17%, F3-11 5.1%. That is 2.8 effective orderings, and DFT moved 18% of the weight.
volume: 16.59 Å³/atom, spread 0.17 (16.61)
r²SCAN+rVV10 gap: 1.042 eV, spread 0.034 (1.036)
r²SCAN+rVV10 direct gap: 1.043 eV, spread 0.036 (1.038)
gap in the hybrid: 2.028 eV, spread 0.019 (2.027)
mean inverse hole mass: 0.07 per electron mass, spread 0.03 (0.07)
mean inverse electron mass: 0.15 per electron mass, spread 0.05 (0.16)

Polymorph F3 at 750 K: F3-3 46%, F3-8 30%, F3-1 16%, F3-11 7.8%. That is 3.0 effective orderings, and DFT moved 16% of the weight.
volume: 16.61 Å³/atom, spread 0.18 (16.61)
r²SCAN+rVV10 gap: 1.042 eV, spread 0.036 (1.036)
r²SCAN+rVV10 direct gap: 1.044 eV, spread 0.038 (1.037)
gap in the hybrid: 2.029 eV, spread 0.020 (2.027)
mean inverse hole mass: 0.07 per electron mass, spread 0.04 (0.07)
mean inverse electron mass: 0.16 per electron mass, spread 0.05 (0.17)

Polymorph F3 at 900 K: F3-3 43%, F3-8 32%, F3-1 15%, F3-11 10%. That is 3.1 effective orderings, and DFT moved 14% of the weight.
volume: 16.61 Å³/atom, spread 0.18 (16.61)
r²SCAN+rVV10 gap: 1.042 eV, spread 0.038 (1.035)
r²SCAN+rVV10 direct gap: 1.044 eV, spread 0.040 (1.037)
gap in the hybrid: 2.029 eV, spread 0.021 (2.027)
mean inverse hole mass: 0.07 per electron mass, spread 0.04 (0.07)
mean inverse electron mass: 0.16 per electron mass, spread 0.05 (0.17)

Polymorph F3 at 1050 K: F3-3 41%, F3-8 33%, F3-1 14%, F3-11 12%. That is 3.2 effective orderings, and DFT moved 13% of the weight.
volume: 16.62 Å³/atom, spread 0.18 (16.62)
r²SCAN+rVV10 gap: 1.042 eV, spread 0.040 (1.035)
r²SCAN+rVV10 direct gap: 1.043 eV, spread 0.042 (1.036)
gap in the hybrid: 2.029 eV, spread 0.021 (2.027)
mean inverse hole mass: 0.07 per electron mass, spread 0.04 (0.07)
mean inverse electron mass: 0.16 per electron mass, spread 0.05 (0.17)

Polymorph F3 at 1200 K: F3-3 39%, F3-8 33%, F3-11 14%, F3-1 13%. That is 3.3 effective orderings, and DFT moved 12% of the weight.
volume: 16.62 Å³/atom, spread 0.18 (16.62)
r²SCAN+rVV10 gap: 1.041 eV, spread 0.041 (1.034)
r²SCAN+rVV10 direct gap: 1.043 eV, spread 0.043 (1.036)
gap in the hybrid: 2.029 eV, spread 0.021 (2.027)
mean inverse hole mass: 0.07 per electron mass, spread 0.04 (0.07)
mean inverse electron mass: 0.16 per electron mass, spread 0.05 (0.17)

Polymorph F3 at 1500 K: F3-3 36%, F3-8 34%, F3-11 17%, F3-1 12%. That is 3.4 effective orderings, and DFT moved 10% of the weight.
volume: 16.62 Å³/atom, spread 0.18 (16.62)
r²SCAN+rVV10 gap: 1.040 eV, spread 0.043 (1.034)
r²SCAN+rVV10 direct gap: 1.042 eV, spread 0.045 (1.036)
gap in the hybrid: 2.029 eV, spread 0.022 (2.027)
mean inverse hole mass: 0.07 per electron mass, spread 0.04 (0.07)
mean inverse electron mass: 0.17 per electron mass, spread 0.05 (0.17)

Polymorph F3 at 1800 K: F3-3 35%, F3-8 34%, F3-11 20%, F3-1 12%. That is 3.5 effective orderings, and DFT moved 8.9% of the weight.
volume: 16.62 Å³/atom, spread 0.18 (16.62)
r²SCAN+rVV10 gap: 1.039 eV, spread 0.044 (1.034)
r²SCAN+rVV10 direct gap: 1.041 eV, spread 0.046 (1.035)
gap in the hybrid: 2.029 eV, spread 0.022 (2.027)
mean inverse hole mass: 0.07 per electron mass, spread 0.04 (0.07)
mean inverse electron mass: 0.17 per electron mass, spread 0.05 (0.17)

Polymorph S50, which is taken as one ordered structure:
volume: 13.97 Å³/atom
r²SCAN+rVV10 gap: 0.851 eV
r²SCAN+rVV10 direct gap: 0.857 eV
gap in the hybrid: 1.764 eV
mean inverse hole mass: 0.02 per electron mass
mean inverse electron mass: 0.17 per electron mass

Polymorph S20, which is taken as one ordered structure, from its state S18:
volume: 16.41 Å³/atom
r²SCAN+rVV10 gap: 1.091 eV
r²SCAN+rVV10 direct gap: 1.091 eV
gap in the hybrid: 2.018 eV
mean inverse hole mass: 0.09 per electron mass
mean inverse electron mass: 0.19 per electron mass

Polymorph S41, which is taken as one ordered structure:
volume: 16.21 Å³/atom
r²SCAN+rVV10 gap: 0.977 eV
r²SCAN+rVV10 direct gap: 0.977 eV
gap in the hybrid: 1.903 eV
mean inverse hole mass: 0.14 per electron mass
mean inverse electron mass: 0.26 per electron mass

Polymorph S38, which is taken as one ordered structure:
volume: 16.30 Å³/atom
r²SCAN+rVV10 gap: 0.933 eV
r²SCAN+rVV10 direct gap: 0.940 eV
gap in the hybrid: 1.861 eV
mean inverse hole mass: 0.04 per electron mass
mean inverse electron mass: 0.19 per electron mass

Polymorph S22, which is taken as one ordered structure, from its state S32:
volume: 15.86 Å³/atom
r²SCAN+rVV10 gap: 0.961 eV
r²SCAN+rVV10 direct gap: 0.972 eV
gap in the hybrid: 1.839 eV
mean inverse hole mass: 0.10 per electron mass
mean inverse electron mass: 0.17 per electron mass

Polymorph S30, which is taken as one ordered structure:
volume: 17.43 Å³/atom
r²SCAN+rVV10 gap: 1.015 eV
r²SCAN+rVV10 direct gap: 1.021 eV
gap in the hybrid: 1.944 eV
mean inverse hole mass: 0.07 per electron mass
mean inverse electron mass: 0.15 per electron mass

Polymorph F2 at 100 K: F2-3 100%. That is 1.0 effective orderings, and DFT moved 100% of the weight.
volume: 14.81 Å³/atom, spread 0.00 (17.41)
r²SCAN+rVV10 gap: 0.941 eV, spread 0.000 (1.035)
r²SCAN+rVV10 direct gap: 0.951 eV, spread 0.000 (1.055)
gap in the hybrid: 1.873 eV, spread 0.000 (1.980)
mean inverse hole mass: 0.07 per electron mass, spread 0.00 (0.09)
mean inverse electron mass: 0.05 per electron mass, spread 0.00 (0.11)

Polymorph F2 at 200 K: F2-3 100%. That is 1.0 effective orderings, and DFT moved 100% of the weight.
volume: 14.81 Å³/atom, spread 0.01 (17.42)
r²SCAN+rVV10 gap: 0.941 eV, spread 0.000 (1.088)
r²SCAN+rVV10 direct gap: 0.951 eV, spread 0.000 (1.105)
gap in the hybrid: 1.873 eV, spread 0.000 (2.047)
mean inverse hole mass: 0.07 per electron mass, spread 0.00 (0.08)
mean inverse electron mass: 0.05 per electron mass, spread 0.00 (0.11)

Polymorph F2 at 300 K: F2-3 100%. That is 1.0 effective orderings, and DFT moved 99% of the weight.
volume: 14.81 Å³/atom, spread 0.05 (17.42)
r²SCAN+rVV10 gap: 0.941 eV, spread 0.002 (1.122)
r²SCAN+rVV10 direct gap: 0.951 eV, spread 0.002 (1.138)
gap in the hybrid: 1.873 eV, spread 0.003 (2.091)
mean inverse hole mass: 0.07 per electron mass, spread 0.00 (0.08)
mean inverse electron mass: 0.05 per electron mass, spread 0.00 (0.11)

Polymorph F2 at 450 K: F2-3 99%. That is 1.0 effective orderings, and DFT moved 96% of the weight.
volume: 14.83 Å³/atom, spread 0.20 (17.34)
r²SCAN+rVV10 gap: 0.941 eV, spread 0.009 (1.142)
r²SCAN+rVV10 direct gap: 0.951 eV, spread 0.009 (1.157)
gap in the hybrid: 1.873 eV, spread 0.013 (2.118)
mean inverse hole mass: 0.07 per electron mass, spread 0.00 (0.08)
mean inverse electron mass: 0.05 per electron mass, spread 0.01 (0.11)

Polymorph F2 at 600 K: F2-3 97%, F2-5 2.1%. That is 1.1 effective orderings, and DFT moved 89% of the weight.
volume: 14.88 Å³/atom, spread 0.39 (17.22)
r²SCAN+rVV10 gap: 0.943 eV, spread 0.022 (1.143)
r²SCAN+rVV10 direct gap: 0.953 eV, spread 0.022 (1.155)
gap in the hybrid: 1.877 eV, spread 0.029 (2.120)
mean inverse hole mass: 0.07 per electron mass, spread 0.00 (0.08)
mean inverse electron mass: 0.05 per electron mass, spread 0.02 (0.11)

Polymorph F2 at 750 K: F2-3 93%, F2-5 4.7%, F2-1 1.7%. That is 1.1 effective orderings, and DFT moved 82% of the weight.
volume: 14.97 Å³/atom, spread 0.58 (17.10)
r²SCAN+rVV10 gap: 0.947 eV, spread 0.037 (1.135)
r²SCAN+rVV10 direct gap: 0.957 eV, spread 0.036 (1.147)
gap in the hybrid: 1.882 eV, spread 0.048 (2.113)
mean inverse hole mass: 0.07 per electron mass, spread 0.00 (0.08)
mean inverse electron mass: 0.05 per electron mass, spread 0.03 (0.11)

Polymorph F2 at 900 K: F2-3 88%, F2-5 7.9%, F2-1 2.9%. That is 1.3 effective orderings, and DFT moved 74% of the weight.
volume: 15.07 Å³/atom, spread 0.73 (17.00)
r²SCAN+rVV10 gap: 0.953 eV, spread 0.051 (1.126)
r²SCAN+rVV10 direct gap: 0.962 eV, spread 0.051 (1.137)
gap in the hybrid: 1.890 eV, spread 0.067 (2.104)
mean inverse hole mass: 0.07 per electron mass, spread 0.00 (0.08)
mean inverse electron mass: 0.06 per electron mass, spread 0.04 (0.12)

Polymorph F2 at 1050 K: F2-3 83%, F2-5 11%, F2-1 4.0%, F2-2 1.6%. That is 1.4 effective orderings, and DFT moved 67% of the weight.
volume: 15.19 Å³/atom, spread 0.85 (16.93)
r²SCAN+rVV10 gap: 0.959 eV, spread 0.064 (1.118)
r²SCAN+rVV10 direct gap: 0.968 eV, spread 0.063 (1.129)
gap in the hybrid: 1.898 eV, spread 0.082 (2.095)
mean inverse hole mass: 0.07 per electron mass, spread 0.00 (0.07)
mean inverse electron mass: 0.07 per electron mass, spread 0.05 (0.12)

Polymorph F2 at 1200 K: F2-3 79%, F2-5 14%, F2-1 5.0%, F2-2 2.2%. That is 1.6 effective orderings, and DFT moved 60% of the weight.
volume: 15.30 Å³/atom, spread 0.94 (16.86)
r²SCAN+rVV10 gap: 0.965 eV, spread 0.075 (1.111)
r²SCAN+rVV10 direct gap: 0.974 eV, spread 0.074 (1.121)
gap in the hybrid: 1.906 eV, spread 0.096 (2.087)
mean inverse hole mass: 0.07 per electron mass, spread 0.01 (0.07)
mean inverse electron mass: 0.07 per electron mass, spread 0.05 (0.12)

Polymorph F2 at 1500 K: F2-3 70%, F2-5 19%, F2-1 6.8%, F2-2 3.5%. That is 1.9 effective orderings, and DFT moved 49% of the weight.
volume: 15.49 Å³/atom, spread 1.05 (16.77)
r²SCAN+rVV10 gap: 0.976 eV, spread 0.092 (1.099)
r²SCAN+rVV10 direct gap: 0.985 eV, spread 0.090 (1.109)
gap in the hybrid: 1.921 eV, spread 0.116 (2.074)
mean inverse hole mass: 0.07 per electron mass, spread 0.01 (0.07)
mean inverse electron mass: 0.08 per electron mass, spread 0.06 (0.12)

Polymorph F2 at 1800 K: F2-3 64%, F2-5 23%, F2-1 8.1%, F2-2 4.7%. That is 2.1 effective orderings, and DFT moved 41% of the weight.
volume: 15.64 Å³/atom, spread 1.11 (16.72)
r²SCAN+rVV10 gap: 0.985 eV, spread 0.103 (1.091)
r²SCAN+rVV10 direct gap: 0.994 eV, spread 0.102 (1.100)
gap in the hybrid: 1.934 eV, spread 0.131 (2.065)
mean inverse hole mass: 0.07 per electron mass, spread 0.01 (0.07)
mean inverse electron mass: 0.09 per electron mass, spread 0.06 (0.12)

Polymorph S101, which is taken as one ordered structure:
volume: 18.44 Å³/atom
r²SCAN+rVV10 gap: 1.052 eV
r²SCAN+rVV10 direct gap: 1.065 eV
gap in the hybrid: 2.058 eV
mean inverse hole mass: 0.07 per electron mass
mean inverse electron mass: 0.14 per electron mass

Polymorph S35, which is taken as one ordered structure:
volume: 16.16 Å³/atom
r²SCAN+rVV10 gap: 1.159 eV
r²SCAN+rVV10 direct gap: 1.179 eV
gap in the hybrid: 2.187 eV
mean inverse hole mass: 0.06 per electron mass
mean inverse electron mass: 0.08 per electron mass

Polymorph S92, which is taken as one ordered structure, from its state S84:
volume: 21.58 Å³/atom
r²SCAN+rVV10 gap: 1.237 eV
r²SCAN+rVV10 direct gap: 1.242 eV
gap in the hybrid: 2.293 eV
mean inverse hole mass: 0.05 per electron mass
mean inverse electron mass: 0.31 per electron mass

The average r²SCAN+rVV10 gap of polymorph F3 at 300 K, as each ordering's share times its value:
F3-3: 0.6312 × 1.025 = 0.6470
F3-1: 0.2257 × 1.027 = 0.2317
F3-8: 0.1381 × 1.094 = 0.1511
F3-11: 0.0050 × 0.975 = 0.0048
The sum is 1.0347 over shares of 1.0000, which gives 1.035 eV.

The average r²SCAN+rVV10 gap of polymorph F3 at 900 K, as each ordering's share times its value:
F3-3: 0.4328 × 1.025 = 0.4437
F3-8: 0.3160 × 1.094 = 0.3457
F3-1: 0.1480 × 1.027 = 0.1519
F3-11: 0.1032 × 0.975 = 0.1006
The sum is 1.0419 over shares of 1.0000, which gives 1.042 eV.

The average r²SCAN+rVV10 gap of polymorph F2 at 900 K, as each ordering's share times its value:
F2-3: 0.8831 × 0.941 = 0.8306
F2-5: 0.0788 × 1.006 = 0.0793
F2-1: 0.0285 × 1.019 = 0.0291
F2-2: 0.0096 × 1.427 = 0.0137
The sum is 0.9526 over shares of 1.0000, which gives 0.953 eV.

The mean density of states of polymorph F3 at 300 K, per eV and atom, every 0.2 eV from -8 eV, with each ordering's valence top or Fermi level at 0:
0.00 0.00 0.00 0.00 0.00 0.00 0.10 0.19 0.64 0.56 0.63 1.12 0.98 1.03 1.47 1.50 0.98 0.67 0.56 0.65 0.91 0.78 0.85 0.89 0.95 0.54 0.73 0.91 1.18 1.28 0.91 0.14 0.00 0.00 0.03 0.59 0.26 0.00 0.00 0.10 0.45 0.04 0.00 0.00 0.01 0.36 1.01 0.86 1.08 0.62 0.53 0.83 0.70 0.88 0.85 0.69 0.67 0.54 0.75

The mean density of states of polymorph F3 at 900 K, per eV and atom, every 0.2 eV from -8 eV, with each ordering's valence top or Fermi level at 0:
0.00 0.00 0.00 0.00 0.00 0.00 0.07 0.20 0.64 0.56 0.54 1.10 0.98 1.02 1.44 1.52 1.02 0.70 0.61 0.61 0.88 0.79 0.87 0.88 0.92 0.62 0.70 0.88 1.15 1.22 0.95 0.27 0.01 0.00 0.02 0.52 0.33 0.01 0.00 0.10 0.45 0.04 0.00 0.00 0.01 0.33 0.94 0.92 1.05 0.63 0.52 0.73 0.81 0.95 0.81 0.63 0.64 0.60 0.76

The mean density of states of polymorph F2 at 300 K, per eV and atom, every 0.2 eV from -8 eV, with each ordering's valence top or Fermi level at 0:
0.00 0.00 0.00 0.00 0.00 0.00 0.15 0.24 0.77 0.58 0.89 1.01 1.12 1.28 1.32 1.21 0.88 0.63 0.63 0.72 0.79 0.76 0.87 0.85 0.86 0.79 0.81 1.04 1.09 0.99 0.63 0.27 0.01 0.00 0.26 0.51 0.13 0.23 0.03 0.05 0.23 0.02 0.00 0.00 0.09 0.71 0.99 0.91 0.95 0.75 0.59 0.65 0.81 0.85 0.77 0.66 0.68 0.61 0.68

The mean density of states of polymorph F2 at 900 K, per eV and atom, every 0.2 eV from -8 eV, with each ordering's valence top or Fermi level at 0:
0.00 0.00 0.00 0.00 0.00 0.00 0.13 0.24 0.75 0.57 0.85 1.00 1.10 1.27 1.33 1.23 0.90 0.64 0.63 0.71 0.79 0.77 0.86 0.86 0.86 0.78 0.81 1.02 1.08 1.01 0.65 0.28 0.02 0.01 0.24 0.51 0.14 0.21 0.04 0.06 0.25 0.02 0.00 0.00 0.08 0.67 0.98 0.92 0.93 0.75 0.57 0.67 0.82 0.86 0.77 0.65 0.67 0.61 0.68

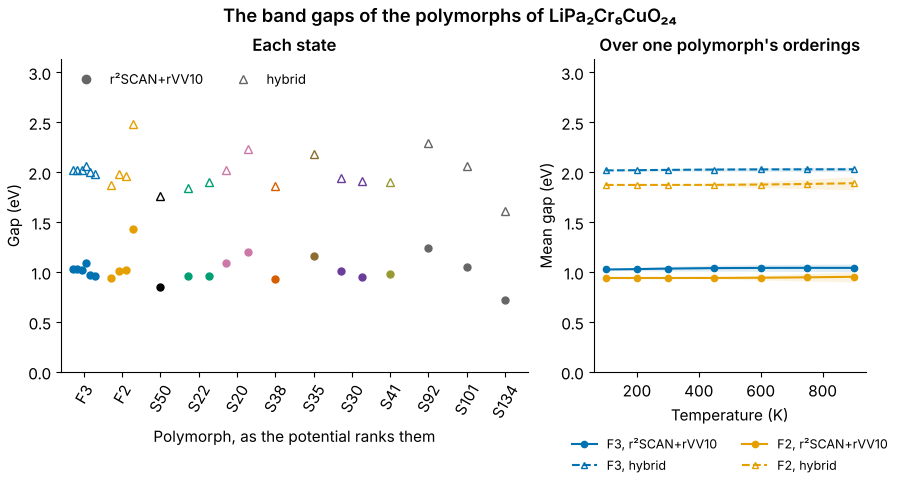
Left, the gaps of each polymorph's states that have DFT, with the hybrid's as triangles; in r²SCAN+rVV10 F3 has 0.96 to 1.09 eV, counting the cell that began quasirandom. Right, each polymorph with shared sites averaged over its own static orderings alone, with their spread shaded. In r²SCAN+rVV10 F3 has 1.03 eV at 300 K and 1.04 at 900 K; F2 has 0.94 eV at 300 K and 0.95 at 900 K.

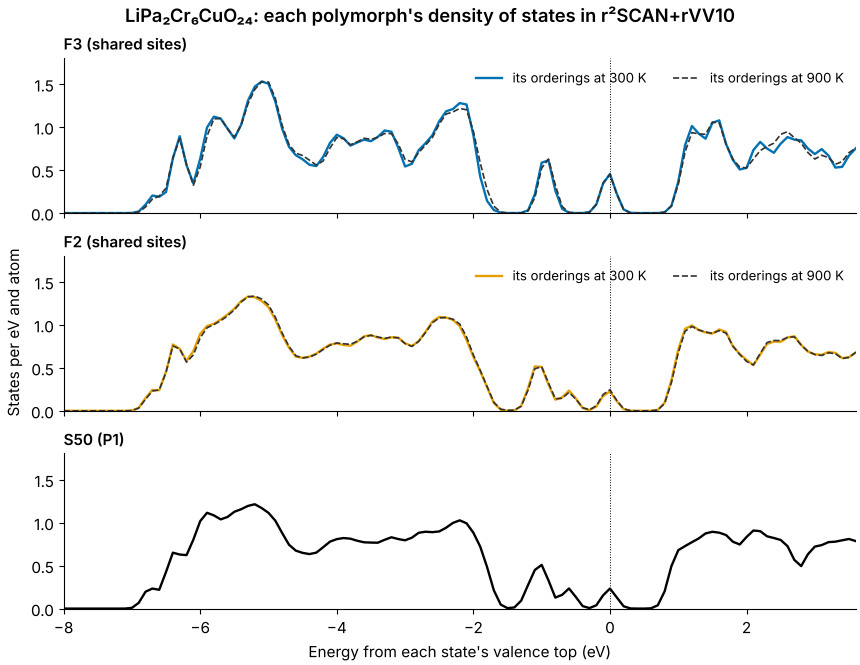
The density of states of F3, F2 and S50, the lowest 3 polymorphs in the potential at 300 K that have DFT. F3 and F2 are each averaged over its own static orderings, as weighted at 300 and 900 K. Each state's valence top is put at 0, and each is smeared by 0.1 eV.
